# Thermal conductivity of the lattice: SrNb5Pt3, polymorph F1

The DFT runs are in VASP (r²SCAN+rVV10).

SrNb5Pt3 is treated as an alloy, with no charges.

The phonons here are calculated in the learned interatomic potential that was used for the structure search.

Phonons carry heat in two ways. Each mode travels as a particle until it is scattered, which gives κ = Σ c·v·v·τ/V from its heat capacity c, group velocity v and lifetime τ. Where branches lie closer together than their widths, heat also passes between them like a wave. That second part, the coherence, comes from the terms of the Green–Kubo formula that join two different branches at one wave vector, each weighted by a Lorentzian of their difference in frequency with the sum of their widths. It is negligible in simple crystals, but its share grows with temperature, and it can dominate in large or soft cells. Both need the modes' widths, and so the cubic part of the energy.

Polymorph F1's values are those of ordering F1-1 (P1, 36 atoms) alone. It stands for 100% of the weight at 300 K, which is its own and that of any other orderings that weren't calculated and are assigned to it. It is periodic, so disorder among the sites isn't included.

## Polymorph F1

The structure (36 atoms in the primitive cell) is at rest in the potential, and its harmonic constants come from a supercell of 2196 atoms.

### How anharmonic it is

Six supercells were drawn at each temperature from the harmonic phonons' own distribution of displacements, with zero-point motion and without modes under 0.3 THz. The measure is the rms of the force that the harmonic constants miss, over the rms of the whole force. The test's supercell is smaller than the phonons', and has harmonic constants of its own. Perturbation theory is taken here to be rough where that passes 0.4.

| T (K) | All atoms | Sr | Nb | Pt |
| --- | --- | --- | --- | --- |
| 100 | 0.105 | 0.087 | 0.088 | 0.150 |
| 300 | 0.172 | 0.164 | 0.144 | 0.235 |
| 600 | 0.254 | 0.253 | 0.216 | 0.317 |

### Third-order force constants

Each atom of the primitive cell was moved by ±0.03 Å along each axis, together with each atom within 5.83 Å of it, in a supercell of 144 atoms. That took 68,400 supercells. From the force F on a third atom, Φ = −[F(+,+) − F(+,−) − F(−,+) + F(−,−)]/(4h²), where h is the step. The constants were kept for the 53,508 ordered sets of three atoms, the first in the primitive cell, that all lie within that range of one another. They should not depend on the order of the three, and averaging over the orders changed them by 2.30%. They should also sum to zero over any one atom, since moving the whole crystal costs nothing. The cut-off breaks that rule slightly, and restoring it changed them by 3.24%.

### Widths

A mode decays into two others, or merges with one, at a rate given by the golden rule, and its width is that rate over 2π. The sum runs over a mesh of 147 wave vectors, of which 74 are distinct, with tetrahedra for the conservation of energy. Natural isotopes add a width that doesn't depend on temperature. Widths here are full widths in THz, and a lifetime is τ = 1/(2π × width). These are the optical modes at Γ. The rule fails for a mode that is wider than its frequency, and overstates the isotopes' width in a flat branch.

| Mode | THz | Width at 100 K | 300 K | 600 K | From isotopes | Lifetime at 300 K (ps) |
| --- | --- | --- | --- | --- | --- | --- |
| 4 | 1.16 | 0.0046 | 0.0162 | 0.0328 | 0.0000 | 9.83 |
| 5 | 1.26 | 0.0049 | 0.0174 | 0.0355 | 0.0000 | 9.12 |
| 6 | 1.43 | 0.0089 | 0.0331 | 0.0678 | 0.0000 | 4.80 |
| 7 | 1.56 | 0.0061 | 0.0220 | 0.0449 | 0.0000 | 7.23 |
| 8 | 1.58 | 0.0083 | 0.0304 | 0.0621 | 0.0001 | 5.22 |
| 9 | 1.60 | 0.0115 | 0.0402 | 0.0816 | 0.0001 | 3.96 |
| 10 | 1.63 | 0.0095 | 0.0331 | 0.0672 | 0.0001 | 4.80 |
| 11 | 1.69 | 0.0086 | 0.0327 | 0.0671 | 0.0001 | 4.85 |
| 12 | 1.77 | 0.0139 | 0.0478 | 0.0970 | 0.0001 | 3.32 |
| 13 | 1.88 | 0.0107 | 0.0370 | 0.0751 | 0.0001 | 4.29 |
| 14 | 1.94 | 0.0099 | 0.0346 | 0.0704 | 0.0001 | 4.58 |
| 15 | 1.99 | 0.0076 | 0.0288 | 0.0590 | 0.0002 | 5.50 |
| 16 | 2.05 | 0.0110 | 0.0370 | 0.0749 | 0.0001 | 4.29 |
| 17 | 2.13 | 0.0080 | 0.0277 | 0.0563 | 0.0001 | 5.72 |
| 18 | 2.38 | 0.0101 | 0.0339 | 0.0686 | 0.0002 | 4.67 |
| 19 | 2.39 | 0.0065 | 0.0221 | 0.0448 | 0.0002 | 7.16 |
| 20 | 2.48 | 0.0183 | 0.0645 | 0.1311 | 0.0003 | 2.46 |
| 21 | 2.51 | 0.0109 | 0.0363 | 0.0735 | 0.0003 | 4.35 |
| 22 | 2.54 | 0.0100 | 0.0356 | 0.0725 | 0.0003 | 4.44 |
| 23 | 2.56 | 0.0091 | 0.0321 | 0.0652 | 0.0002 | 4.93 |
| 24 | 2.57 | 0.0149 | 0.0527 | 0.1071 | 0.0005 | 3.00 |
| 25 | 2.58 | 0.0116 | 0.0396 | 0.0803 | 0.0002 | 4.00 |
| 26 | 2.59 | 0.0091 | 0.0309 | 0.0627 | 0.0001 | 5.12 |
| 27 | 2.65 | 0.0113 | 0.0406 | 0.0827 | 0.0002 | 3.90 |
| 28 | 2.67 | 0.0099 | 0.0346 | 0.0704 | 0.0004 | 4.54 |
| 29 | 2.68 | 0.0077 | 0.0270 | 0.0550 | 0.0006 | 5.76 |
| 30 | 2.71 | 0.0157 | 0.0549 | 0.1115 | 0.0001 | 2.89 |
| 31 | 2.72 | 0.0113 | 0.0392 | 0.0796 | 0.0003 | 4.02 |
| 32 | 2.76 | 0.0101 | 0.0354 | 0.0720 | 0.0007 | 4.40 |
| 33 | 2.80 | 0.0104 | 0.0379 | 0.0773 | 0.0012 | 4.08 |
| 34 | 2.81 | 0.0134 | 0.0459 | 0.0930 | 0.0004 | 3.44 |
| 35 | 2.85 | 0.0118 | 0.0406 | 0.0824 | 0.0007 | 3.85 |
| 36 | 2.96 | 0.0117 | 0.0412 | 0.0839 | 0.0002 | 3.84 |
| 37 | 2.97 | 0.0202 | 0.0656 | 0.1324 | 0.0001 | 2.42 |
| 38 | 2.99 | 0.0114 | 0.0387 | 0.0784 | 0.0003 | 4.08 |
| 39 | 3.03 | 0.0071 | 0.0264 | 0.0539 | 0.0005 | 5.92 |
| 40 | 3.16 | 0.0094 | 0.0319 | 0.0646 | 0.0005 | 4.91 |
| 41 | 3.39 | 0.0241 | 0.0768 | 0.1546 | 0.0006 | 2.06 |
| 42 | 3.40 | 0.0158 | 0.0564 | 0.1148 | 0.0003 | 2.81 |
| 43 | 3.43 | 0.0147 | 0.0472 | 0.0951 | 0.0006 | 3.33 |
| 44 | 3.53 | 0.0115 | 0.0390 | 0.0790 | 0.0001 | 4.07 |
| 45 | 3.67 | 0.0216 | 0.0661 | 0.1327 | 0.0005 | 2.39 |
| 46 | 3.83 | 0.0094 | 0.0318 | 0.0645 | 0.0000 | 5.00 |
| 47 | 3.84 | 0.0138 | 0.0467 | 0.0947 | 0.0000 | 3.41 |
| 48 | 3.90 | 0.0119 | 0.0397 | 0.0804 | 0.0001 | 4.00 |
| 49 | 3.99 | 0.0270 | 0.0831 | 0.1667 | 0.0001 | 1.91 |
| 50 | 4.15 | 0.0212 | 0.0621 | 0.1241 | 0.0003 | 2.55 |
| 51 | 4.35 | 0.0170 | 0.0526 | 0.1056 | 0.0000 | 3.03 |
| 52 | 4.37 | 0.0290 | 0.0881 | 0.1765 | 0.0000 | 1.81 |
| 53 | 4.44 | 0.0274 | 0.0823 | 0.1649 | 0.0000 | 1.93 |
| 54 | 4.48 | 0.0203 | 0.0632 | 0.1270 | 0.0000 | 2.52 |
| 55 | 4.49 | 0.0222 | 0.0691 | 0.1388 | 0.0000 | 2.30 |
| 56 | 4.53 | 0.0378 | 0.1128 | 0.2257 | 0.0000 | 1.41 |
| 57 | 4.61 | 0.0327 | 0.0981 | 0.1964 | 0.0000 | 1.62 |
| 58 | 4.63 | 0.0201 | 0.0618 | 0.1240 | 0.0000 | 2.57 |
| 59 | 4.70 | 0.0235 | 0.0657 | 0.1305 | 0.0015 | 2.37 |
| 60 | 4.76 | 0.0296 | 0.0892 | 0.1786 | 0.0000 | 1.78 |
| 61 | 4.77 | 0.0240 | 0.0733 | 0.1470 | 0.0000 | 2.17 |
| 62 | 4.77 | 0.0186 | 0.0580 | 0.1166 | 0.0000 | 2.74 |
| 63 | 4.80 | 0.0252 | 0.0774 | 0.1554 | 0.0000 | 2.06 |
| 64 | 4.84 | 0.0225 | 0.0723 | 0.1459 | 0.0000 | 2.20 |
| 65 | 4.90 | 0.0246 | 0.0746 | 0.1496 | 0.0000 | 2.13 |
| 66 | 4.95 | 0.0250 | 0.0744 | 0.1488 | 0.0000 | 2.14 |
| 67 | 4.99 | 0.0308 | 0.0903 | 0.1803 | 0.0000 | 1.76 |
| 68 | 5.01 | 0.0138 | 0.0423 | 0.0849 | 0.0000 | 3.76 |
| 69 | 5.03 | 0.0191 | 0.0580 | 0.1163 | 0.0000 | 2.74 |
| 70 | 5.08 | 0.0276 | 0.0757 | 0.1499 | 0.0008 | 2.08 |
| 71 | 5.13 | 0.0114 | 0.0351 | 0.0704 | 0.0000 | 4.54 |
| 72 | 5.14 | 0.0248 | 0.0741 | 0.1483 | 0.0000 | 2.15 |
| 73 | 5.21 | 0.0333 | 0.0962 | 0.1919 | 0.0000 | 1.65 |
| 74 | 5.25 | 0.0273 | 0.0742 | 0.1470 | 0.0009 | 2.12 |
| 75 | 5.27 | 0.0321 | 0.0913 | 0.1818 | 0.0000 | 1.74 |
| 76 | 5.33 | 0.0332 | 0.0963 | 0.1922 | 0.0000 | 1.65 |
| 77 | 5.49 | 0.0222 | 0.0610 | 0.1210 | 0.0002 | 2.60 |
| 78 | 5.52 | 0.0200 | 0.0570 | 0.1133 | 0.0002 | 2.78 |
| 79 | 5.65 | 0.0139 | 0.0397 | 0.0791 | 0.0000 | 4.01 |
| 80 | 5.72 | 0.0174 | 0.0481 | 0.0955 | 0.0000 | 3.31 |
| 81 | 5.76 | 0.0154 | 0.0429 | 0.0852 | 0.0000 | 3.71 |
| 82 | 5.85 | 0.0175 | 0.0483 | 0.0959 | 0.0000 | 3.29 |
| 83 | 5.86 | 0.0143 | 0.0396 | 0.0786 | 0.0000 | 4.02 |
| 84 | 5.89 | 0.0143 | 0.0402 | 0.0800 | 0.0000 | 3.96 |
| 85 | 5.90 | 0.0200 | 0.0565 | 0.1124 | 0.0000 | 2.82 |
| 86 | 5.97 | 0.0148 | 0.0403 | 0.0798 | 0.0000 | 3.95 |
| 87 | 6.10 | 0.0254 | 0.0688 | 0.1362 | 0.0000 | 2.31 |
| 88 | 6.12 | 0.0218 | 0.0592 | 0.1171 | 0.0000 | 2.69 |
| 89 | 6.17 | 0.0248 | 0.0665 | 0.1315 | 0.0000 | 2.39 |
| 90 | 6.22 | 0.0233 | 0.0628 | 0.1241 | 0.0000 | 2.54 |
| 91 | 6.40 | 0.0276 | 0.0730 | 0.1441 | 0.0000 | 2.18 |
| 92 | 6.53 | 0.0235 | 0.0626 | 0.1237 | 0.0000 | 2.54 |
| 93 | 6.59 | 0.0256 | 0.0675 | 0.1331 | 0.0000 | 2.36 |
| 94 | 6.59 | 0.0257 | 0.0679 | 0.1340 | 0.0000 | 2.34 |
| 95 | 6.68 | 0.0375 | 0.0987 | 0.1947 | 0.0000 | 1.61 |
| 96 | 6.69 | 0.0309 | 0.0814 | 0.1606 | 0.0000 | 1.95 |
| 97 | 6.77 | 0.0190 | 0.0494 | 0.0973 | 0.0000 | 3.22 |
| 98 | 6.79 | 0.0359 | 0.0944 | 0.1861 | 0.0000 | 1.69 |
| 99 | 6.88 | 0.0373 | 0.0974 | 0.1919 | 0.0000 | 1.63 |
| 100 | 7.00 | 0.0273 | 0.0708 | 0.1395 | 0.0000 | 2.25 |
| 101 | 7.12 | 0.0228 | 0.0593 | 0.1167 | 0.0000 | 2.69 |
| 102 | 7.13 | 0.0211 | 0.0547 | 0.1078 | 0.0000 | 2.91 |
| 103 | 7.14 | 0.0292 | 0.0758 | 0.1492 | 0.0000 | 2.10 |
| 104 | 7.26 | 0.0298 | 0.0768 | 0.1512 | 0.0000 | 2.07 |
| 105 | 7.31 | 0.0334 | 0.0862 | 0.1696 | 0.0000 | 1.85 |
| 106 | 7.42 | 0.0238 | 0.0614 | 0.1208 | 0.0000 | 2.59 |
| 107 | 7.54 | 0.0376 | 0.0963 | 0.1892 | 0.0000 | 1.65 |
| 108 | 7.64 | 0.0360 | 0.0913 | 0.1792 | 0.0000 | 1.74 |

Over the whole mesh at 300 K, with the branches numbered by frequency and the means weighted by heat capacity:

| Branch | Mean THz | Heat capacity (kJ/(m³ K)) | Mean speed (km/s) | Mean width (THz) | Particle conductivity (mW/(m K)) |
| --- | --- | --- | --- | --- | --- |
| 1 | 0.96 | 20.5 | 0.989 | 0.0254 | 144.8 |
| 2 | 1.10 | 20.5 | 1.116 | 0.0246 | 192.5 |
| 3 | 1.29 | 20.4 | 0.933 | 0.0226 | 134.0 |
| 4 | 1.39 | 20.6 | 0.804 | 0.0231 | 158.1 |
| 5 | 1.50 | 20.6 | 0.693 | 0.0272 | 111.0 |
| 6 | 1.57 | 20.6 | 0.458 | 0.0273 | 14.3 |
| 7 | 1.66 | 20.5 | 0.501 | 0.0265 | 15.9 |
| 8 | 1.73 | 20.5 | 0.447 | 0.0286 | 11.9 |
| 9 | 1.78 | 20.5 | 0.406 | 0.0285 | 7.8 |
| 10 | 1.84 | 20.5 | 0.584 | 0.0268 | 23.0 |
| 11 | 1.90 | 20.5 | 0.458 | 0.0280 | 12.1 |
| 12 | 1.96 | 20.5 | 0.538 | 0.0296 | 13.1 |
| 13 | 2.01 | 20.5 | 0.592 | 0.0288 | 23.1 |
| 14 | 2.06 | 20.5 | 0.485 | 0.0301 | 14.4 |
| 15 | 2.12 | 20.5 | 0.523 | 0.0298 | 13.0 |
| 16 | 2.17 | 20.5 | 0.455 | 0.0308 | 9.9 |
| 17 | 2.24 | 20.4 | 0.640 | 0.0305 | 23.6 |
| 18 | 2.30 | 20.4 | 0.521 | 0.0322 | 14.9 |
| 19 | 2.36 | 20.4 | 0.368 | 0.0325 | 6.7 |
| 20 | 2.40 | 20.4 | 0.314 | 0.0350 | 4.1 |
| 21 | 2.44 | 20.4 | 0.338 | 0.0351 | 4.7 |
| 22 | 2.47 | 20.4 | 0.321 | 0.0372 | 3.9 |
| 23 | 2.51 | 20.4 | 0.250 | 0.0363 | 2.5 |
| 24 | 2.55 | 20.4 | 0.261 | 0.0392 | 2.5 |
| 25 | 2.59 | 20.4 | 0.185 | 0.0419 | 1.5 |
| 26 | 2.62 | 20.4 | 0.246 | 0.0391 | 2.6 |
| 27 | 2.65 | 20.4 | 0.231 | 0.0398 | 2.0 |
| 28 | 2.68 | 20.3 | 0.258 | 0.0391 | 3.3 |
| 29 | 2.72 | 20.3 | 0.291 | 0.0424 | 4.5 |
| 30 | 2.76 | 20.3 | 0.264 | 0.0400 | 3.5 |
| 31 | 2.80 | 20.3 | 0.205 | 0.0407 | 1.8 |
| 32 | 2.83 | 20.3 | 0.285 | 0.0406 | 5.0 |
| 33 | 2.87 | 20.3 | 0.195 | 0.0382 | 1.6 |
| 34 | 2.92 | 20.3 | 0.456 | 0.0362 | 15.3 |
| 35 | 2.98 | 20.3 | 0.636 | 0.0374 | 23.6 |
| 36 | 3.05 | 20.3 | 0.368 | 0.0410 | 7.8 |
| 37 | 3.09 | 20.2 | 0.370 | 0.0456 | 5.6 |
| 38 | 3.16 | 20.2 | 0.520 | 0.0520 | 11.9 |
| 39 | 3.21 | 20.2 | 0.884 | 0.0498 | 33.5 |
| 40 | 3.30 | 20.2 | 0.514 | 0.0526 | 12.3 |
| 41 | 3.41 | 20.2 | 0.501 | 0.0616 | 8.4 |
| 42 | 3.50 | 20.1 | 0.552 | 0.0554 | 14.2 |
| 43 | 3.57 | 20.1 | 0.767 | 0.0527 | 19.6 |
| 44 | 3.64 | 20.1 | 0.602 | 0.0635 | 8.7 |
| 45 | 3.70 | 20.1 | 0.796 | 0.0612 | 20.5 |
| 46 | 3.79 | 20.0 | 1.068 | 0.0540 | 33.7 |
| 47 | 3.89 | 20.0 | 0.782 | 0.0551 | 21.9 |
| 48 | 3.98 | 20.0 | 0.868 | 0.0562 | 32.2 |
| 49 | 4.07 | 19.9 | 0.508 | 0.0588 | 8.3 |
| 50 | 4.15 | 19.9 | 0.386 | 0.0633 | 3.0 |
| 51 | 4.24 | 19.9 | 0.726 | 0.0676 | 14.4 |
| 52 | 4.29 | 19.9 | 0.610 | 0.0705 | 9.8 |
| 53 | 4.34 | 19.8 | 0.677 | 0.0719 | 12.5 |
| 54 | 4.39 | 19.8 | 0.469 | 0.0759 | 5.0 |
| 55 | 4.44 | 19.8 | 0.430 | 0.0774 | 3.9 |
| 56 | 4.49 | 19.8 | 0.584 | 0.0738 | 10.3 |
| 57 | 4.54 | 19.8 | 0.436 | 0.0761 | 4.5 |
| 58 | 4.59 | 19.8 | 0.547 | 0.0730 | 5.8 |
| 59 | 4.63 | 19.7 | 0.536 | 0.0752 | 7.5 |
| 60 | 4.67 | 19.7 | 0.456 | 0.0699 | 5.0 |
| 61 | 4.71 | 19.7 | 0.426 | 0.0683 | 5.4 |
| 62 | 4.77 | 19.7 | 0.345 | 0.0704 | 3.3 |
| 63 | 4.82 | 19.7 | 0.571 | 0.0734 | 7.1 |
| 64 | 4.86 | 19.7 | 0.524 | 0.0734 | 5.0 |
| 65 | 4.90 | 19.6 | 0.463 | 0.0709 | 5.0 |
| 66 | 4.94 | 19.6 | 0.283 | 0.0706 | 1.5 |
| 67 | 4.98 | 19.6 | 0.262 | 0.0670 | 1.6 |
| 68 | 5.02 | 19.6 | 0.445 | 0.0742 | 4.8 |
| 69 | 5.08 | 19.6 | 0.382 | 0.0710 | 2.9 |
| 70 | 5.12 | 19.5 | 0.354 | 0.0728 | 3.1 |
| 71 | 5.16 | 19.5 | 0.522 | 0.0798 | 6.2 |
| 72 | 5.21 | 19.5 | 0.459 | 0.0808 | 3.7 |
| 73 | 5.26 | 19.5 | 0.346 | 0.0676 | 2.4 |
| 74 | 5.31 | 19.5 | 0.337 | 0.0741 | 2.2 |
| 75 | 5.36 | 19.4 | 0.395 | 0.0757 | 2.7 |
| 76 | 5.42 | 19.4 | 0.330 | 0.0711 | 2.1 |
| 77 | 5.46 | 19.4 | 0.331 | 0.0715 | 2.0 |
| 78 | 5.51 | 19.4 | 0.464 | 0.0651 | 4.0 |
| 79 | 5.57 | 19.3 | 0.483 | 0.0642 | 4.4 |
| 80 | 5.64 | 19.3 | 0.395 | 0.0586 | 3.5 |
| 81 | 5.69 | 19.3 | 0.293 | 0.0544 | 2.3 |
| 82 | 5.74 | 19.3 | 0.324 | 0.0548 | 2.9 |
| 83 | 5.78 | 19.2 | 0.426 | 0.0539 | 4.0 |
| 84 | 5.82 | 19.2 | 0.337 | 0.0539 | 3.1 |
| 85 | 5.89 | 19.2 | 0.371 | 0.0545 | 3.5 |
| 86 | 5.96 | 19.2 | 0.381 | 0.0561 | 3.8 |
| 87 | 6.01 | 19.1 | 0.510 | 0.0576 | 7.3 |
| 88 | 6.08 | 19.1 | 0.301 | 0.0629 | 2.2 |
| 89 | 6.13 | 19.1 | 0.362 | 0.0627 | 2.9 |
| 90 | 6.20 | 19.0 | 0.401 | 0.0680 | 3.0 |
| 91 | 6.28 | 19.0 | 0.365 | 0.0652 | 2.6 |
| 92 | 6.35 | 19.0 | 0.547 | 0.0765 | 5.0 |
| 93 | 6.42 | 18.9 | 0.470 | 0.0764 | 3.2 |
| 94 | 6.49 | 18.9 | 0.410 | 0.0740 | 2.9 |
| 95 | 6.54 | 18.9 | 0.333 | 0.0752 | 1.9 |
| 96 | 6.57 | 18.9 | 0.363 | 0.0680 | 2.5 |
| 97 | 6.66 | 18.8 | 0.358 | 0.0729 | 2.2 |
| 98 | 6.78 | 18.7 | 0.263 | 0.0848 | 1.1 |
| 99 | 6.85 | 18.7 | 0.207 | 0.0841 | 0.7 |
| 100 | 6.92 | 18.7 | 0.346 | 0.0738 | 2.3 |
| 101 | 6.98 | 18.6 | 0.214 | 0.0715 | 0.8 |
| 102 | 7.02 | 18.6 | 0.258 | 0.0707 | 1.3 |
| 103 | 7.09 | 18.6 | 0.464 | 0.0722 | 3.3 |
| 104 | 7.15 | 18.5 | 0.298 | 0.0778 | 1.3 |
| 105 | 7.21 | 18.5 | 0.346 | 0.0757 | 2.1 |
| 106 | 7.26 | 18.5 | 0.360 | 0.0639 | 2.1 |
| 107 | 7.32 | 18.5 | 0.443 | 0.0757 | 2.9 |
| 108 | 7.46 | 18.4 | 0.471 | 0.0701 | 3.8 |

The heat capacity comes to 2.13 MJ/(m³ K), and the last column to 1.50 W/(m K). The mean mode moves at 0.46 km/s and has a width of 0.055 THz, against a mean spacing between branches of 7.63/108 = 0.071 THz. Weighted by the particle conductivity, the median speed is 1.70 km/s, the median lifetime 7.1 ps and the median mean free path 9.1 nm.

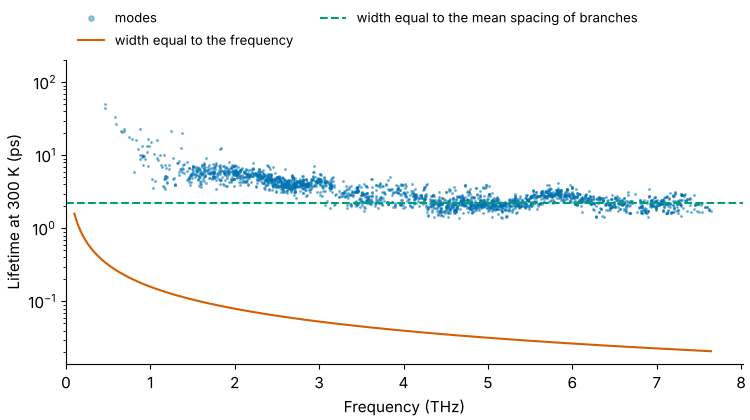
The lifetimes at 300 K of 2,500 modes of F1, picked at random from the mesh's distinct wave vectors. Modes below the dashed line overlap their neighbours, as do some above it where branches crowd. Below the solid line a mode would hardly oscillate, and none of those drawn lies there.

### The conductivity

Conductivities are in W/(m K). x, y and z are the Cartesian axes in which the conventional cell's unit vectors are a = (−1.000, 0.000, 0.000), b = (0.000, −1.000, 0.000), c = (0.102, 0.106, 0.989).

| T (K) | xx | yy | zz | yz | xz | xy | Mean as particles | Mean between branches | Mean in total | Width ÷ frequency, capped at 100%, mean by heat capacity |
| --- | --- | --- | --- | --- | --- | --- | --- | --- | --- | --- |
| 50 | 9.512 | 11.202 | 9.138 | −0.150 | 0.099 | 0.006 | 9.873 | 0.078 | 9.951 | 0.2% |
| 100 | 4.989 | 5.786 | 3.339 | −0.053 | 0.035 | 0.001 | 4.461 | 0.243 | 4.705 | 0.5% |
| 150 | 3.633 | 4.161 | 2.092 | −0.032 | 0.020 | 0.002 | 2.970 | 0.325 | 3.295 | 0.7% |
| 200 | 2.922 | 3.317 | 1.557 | −0.023 | 0.014 | 0.002 | 2.235 | 0.364 | 2.599 | 0.9% |
| 300 | 2.170 | 2.431 | 1.071 | −0.015 | 0.009 | 0.002 | 1.497 | 0.394 | 1.891 | 1.4% |
| 400 | 1.773 | 1.965 | 0.844 | −0.011 | 0.006 | 0.002 | 1.125 | 0.402 | 1.527 | 1.9% |
| 500 | 1.525 | 1.675 | 0.714 | −0.009 | 0.005 | 0.001 | 0.901 | 0.404 | 1.305 | 2.3% |
| 600 | 1.353 | 1.477 | 0.631 | −0.008 | 0.004 | 0.001 | 0.751 | 0.402 | 1.154 | 2.8% |
| 750 | 1.176 | 1.272 | 0.552 | −0.006 | 0.003 | 0.001 | 0.602 | 0.398 | 1.000 | 3.5% |
| 900 | 1.052 | 1.131 | 0.501 | −0.005 | 0.002 | 0.001 | 0.502 | 0.393 | 0.895 | 4.2% |

At 300 K the principal values are 1.07, 2.17 and 2.43, and the terms between branches give 21% of the mean. From 300 to 600 K the mean goes as T to the power −0.71, where particles with a classical heat capacity would give −1. The value at 50 K hangs on few modes, and is the least sure.

With the heat capacity C, the mean conductivity gives the diffusivity κ/C, which sets how fast a change of temperature spreads, and the effusivity √(κC), which sets how much heat a surface takes up.

| T (K) | κ (W/(m K)) | C (MJ/(m³ K)) | Diffusivity (mm²/s) | Effusivity (W √s/(m² K)) |
| --- | --- | --- | --- | --- |
| 100 | 4.70 | 1.57 | 3.00 | 2720 |
| 300 | 1.89 | 2.13 | 0.886 | 2010 |
| 600 | 1.15 | 2.21 | 0.523 | 1600 |

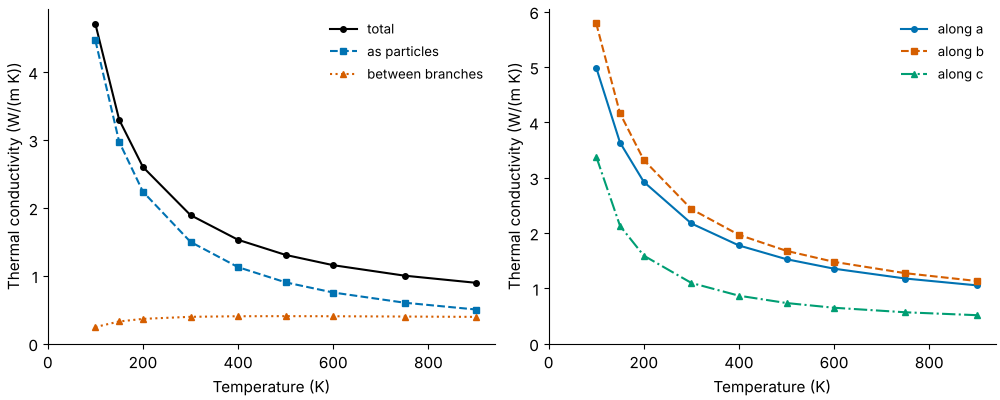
The lattice's thermal conductivity of F1, from the first run (on a mesh, with Lorentzian lines), as the mean over directions with its two parts (left), and in total along the conventional cell's axes (right).

### Which phonons carry it

| Frequency (THz) | Particle conductivity at 300 K (mW/(m K)) |
| --- | --- |
| 0.00 to 0.38 | 0.0 |
| 0.38 to 0.76 | 226.7 |
| 0.76 to 1.15 | 320.8 |
| 1.15 to 1.53 | 192.0 |
| 1.53 to 1.91 | 87.6 |
| 1.91 to 2.29 | 108.4 |
| 2.29 to 2.68 | 36.7 |
| 2.68 to 3.06 | 58.3 |
| 3.06 to 3.44 | 72.5 |
| 3.44 to 3.82 | 75.4 |
| 3.82 to 4.20 | 98.9 |
| 4.20 to 4.59 | 57.2 |
| 4.59 to 4.97 | 39.8 |
| 4.97 to 5.35 | 27.6 |
| 5.35 to 5.73 | 22.2 |
| 5.73 to 6.12 | 24.7 |
| 6.12 to 6.50 | 19.2 |
| 6.50 to 6.88 | 9.4 |
| 6.88 to 7.26 | 12.5 |
| 7.26 to 7.64 | 6.8 |

| Mean free path up to (nm) | Share of the particle conductivity |
| --- | --- |
| 0.48 | 0.4% |
| 0.96 | 3.0% |
| 1.9 | 12.6% |
| 3.9 | 25.4% |
| 7.7 | 43.1% |
| 15 | 57.4% |
| 31 | 67.3% |
| 62 | 77.4% |
| 124 | 90.2% |

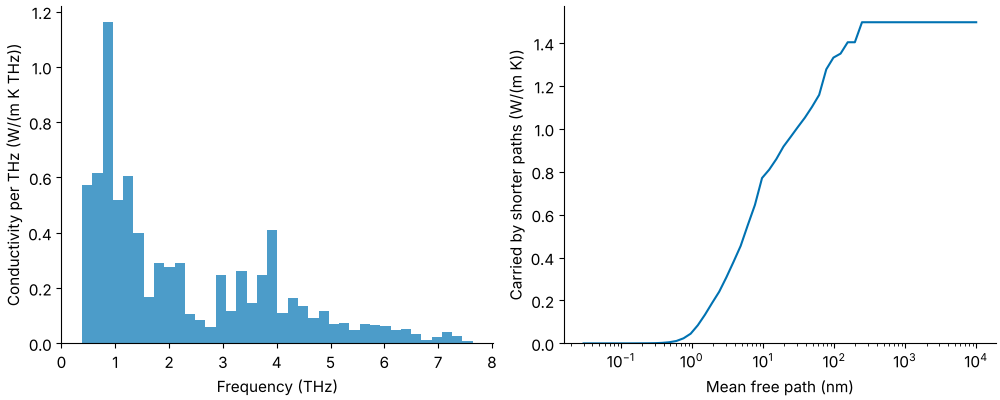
Which phonons of F1 carry the particle part of the conductivity at 300 K, by frequency (left) and accumulated over mean free path (right). Half of it comes from under 1.6 THz, and half from paths shorter than 9.1 nm.

Walls a distance L apart add a rate of about v/L to each mode. This is the mean conductivity with them, taking the terms between branches as unchanged, beside that of an isotopically pure crystal.

| T (K) | Large crystal | L = 10 nm | L = 30 nm | L = 100 nm | L = 1,000 nm | No isotopes |
| --- | --- | --- | --- | --- | --- | --- |
| 100 | 4.70 | 1.32 | 2.05 | 2.91 | 4.20 | 4.76 |
| 300 | 1.89 | 1.09 | 1.35 | 1.59 | 1.84 | 1.90 |
| 600 | 1.15 | 0.842 | 0.961 | 1.06 | 1.14 | 1.16 |

### Convergence

At 300 K, as means over directions in W/(m K):

| Run | Wave vectors | Range of the constants (Å) | As particles | Between branches | Total |
| --- | --- | --- | --- | --- | --- |
| Main | 147 | 5.83 | 1.497 | 0.394 | 1.891 |
| Coarser mesh | 60 | 5.83 | 1.066 | 0.438 | 1.504 |
| Coarser mesh and shorter range | 60 | 4.77 | 1.184 | 0.436 | 1.619 |

The bar below also uses the test against r²SCAN+rVV10 that was made for the thermal expansion, in which the potential's harmonic forces were 1.03 times DFT's, and its anharmonic ones 0.96 times.

The runs' differences give an error bar on the mean at 300 K. Where the finer mesh gives more, what a mesh misses is taken to go as its spacing. The particle part goes as the harmonic constants to the power 3.5, over the square of the cubic ones, and the coherence roughly as the root of the harmonic ones. Scaling each set to match DFT's forces gives the last two rows.

| Source | Arithmetic | Change (W/(m K)) |
| --- | --- | --- |
| Mesh, carried on to an endless one | (1.891 − 1.504)/(∛(147/60) − 1) | 1.112 |
| Range of the constants | 1.619 − 1.504 | 0.115 |
| The potential against DFT, in the particle part | 1.497 × (0.96²/1.03^3.5 − 1) | −0.253 |
| The potential against DFT, in the coherence | 0.394 × (1/√1.03 − 1) | −0.006 |

The root of the sum of their squares is 1.146 W/(m K).

A finite mesh misses the longest sound waves, and relaxation times treat collisions that keep the crystal momentum as if they resisted the flow. Both tend to make the value too low, and leaving out four-phonon scattering and defects makes it too high.

## The polymorph's values

At 300 K the mean is 1.9 ± 1.1 W/(m K). That bar is the mean's alone, and covers the mesh and the range of the third-order constants, and the potential's difference from DFT. It doesn't cover the harmonic supercell's size, four-phonon scattering, the shift of frequencies with temperature or defects, which may matter more.

At 300 K F1 conducts 2.17, 2.43 and 1.10 W/(m K) along its conventional axes a, b and c. Half of its particle part comes from mean free paths under 9.1 nm, and grains of 30 nm would bring the mean down to 1.35 W/(m K).

In F1 a coarser mesh changes the value at 300 K by −20%, so it isn't converged to better than that. This is the lattice's part alone. If it is a metal, as in the DFT that relaxed it, the electrons carry heat too and scatter the phonons, and both are left out. The values are for a perfect crystal, and assume that the phase survives at each temperature.


